# Band edges against the vacuum: SmMgScInF11, polymorph F1

The nominal charges in SmMgScInF11 are Sm +3, Mg +2, Sc +3, In +3 and F -1.

## Set-up

The slabs are cut from polymorph F1, in its state F1-1, as DFT relaxed it. The slabs are those of the surface energies, with the same indices.

A crystal's levels have no zero of their own, so a slab ties them to the vacuum. A thin slab's own levels are moved by its faces and by confinement, so the crystal's edges are carried into it instead, by the potential at the cores of the atoms in its middle. The ionisation energy runs from the valence top to the vacuum, and the electron affinity from the conduction bottom. Both depend on the face, through its dipole.

## The crystal

In r²SCAN+rVV10 on a 4×3×2 mesh, VASP printed the potential at each atom's core, and the levels at the k-points of the two edges:

```
 average (electrostatic) potential at core
       1-119.5639       2-120.2148       3-119.7997       4-119.5639       5-120.2102
       6-119.7997       7-119.2204       8-119.9134       9-119.2204      10-119.7997
      11-120.2102      12-119.6124      13-120.4225      14-120.3518      15-119.6124
      16-119.5710      17-120.4225      18-119.6545      19-119.6545      20-120.3518
      21-120.2148      22-120.2102      23-119.5639      24-120.2148      25-119.2204
      26-119.5639      27-119.5710      28-119.9134      29-119.9134      30-119.2204
      31-119.7997      32-119.9134      33-119.5710      34-119.6124      35-120.3519
      36-120.4225      37-119.6124      38-120.2102      39-120.3519      40-119.6545
      41-119.6545      42-120.4225      43-120.2148      44-119.5710      45 -40.5502
      46 -40.5184      47 -40.5503      48 -40.5184      49-105.7060      50-105.7060
      51-105.7060      52-105.7060      53 -81.0160      54 -81.0160      55 -81.0160
      56 -81.0160      57 -39.2438      58 -39.2438      59 -39.2438      60 -39.2438

 k-point     1 :       0.0000    0.0000    0.0000
  band No.  band energies     occupation 
    226      -1.1326      2.00000
    227      -1.1122      2.00000
    228      -1.0732      2.00000
    229       5.2621      0.00000
    230       6.0118      0.00000
    231       6.0336      0.00000
```

The highest filled level is −1.073 eV and the lowest empty one 5.262, on the crystal's own zero. The band structure of this state, which has more k-points and is given with its DFT results, found its top 0.000 eV above the mesh's, so at −1.073 eV, and a gap of 6.336.

## The (100) face

The slab has 120 atoms in 1 repeat of the crystal, and as cut is 12.9 Å thick. No thicker one was run in DFT.

This is VASP's electrostatic energy of an electron, averaged over planes, on the slab's own zero. Each pair is a height above the slab's middle in Å and the energy in eV.

```
−13.67 4.535; −13.17 4.535; −12.67 4.535; −12.17 4.535; −11.67 4.535; −11.17 4.535; −10.67 4.535; −10.17 4.534; −9.67 4.534; −9.17 4.533; −8.67 4.531; −8.17 4.526; −7.67 4.496; −7.17 4.281; −6.67 2.681; −6.17 −0.178; −5.67 −3.660; −5.17 −5.672; −4.67 −5.836; −4.17 −4.345; −3.67 −5.032; −3.17 −6.607; −2.67 −5.502; −2.17 −3.416; −1.67 −7.042; −1.17 −12.659; −0.67 −6.389; −0.17 −2.079; 0.33 −2.953; 0.83 −9.121; 1.33 −11.884; 1.83 −5.180; 2.33 −3.301; 2.83 −7.099; 3.33 −5.152; 3.83 −5.492; 4.33 −3.908; 4.83 −6.787; 5.33 −4.494; 5.83 −2.888; 6.33 1.048; 6.83 3.453; 7.33 4.402; 7.83 4.513; 8.33 4.529; 8.83 4.532; 9.33 4.533; 9.83 4.534; 10.33 4.534; 10.83 4.535; 11.33 4.535; 11.83 4.535; 12.33 4.535; 12.83 4.535; 13.33 4.535; 13.83 4.535
```

The vacuum level, read 1.5 Å from the cell's edge, is 4.535 eV. It changes by 0.000 eV over the next 0.7 Å inward.

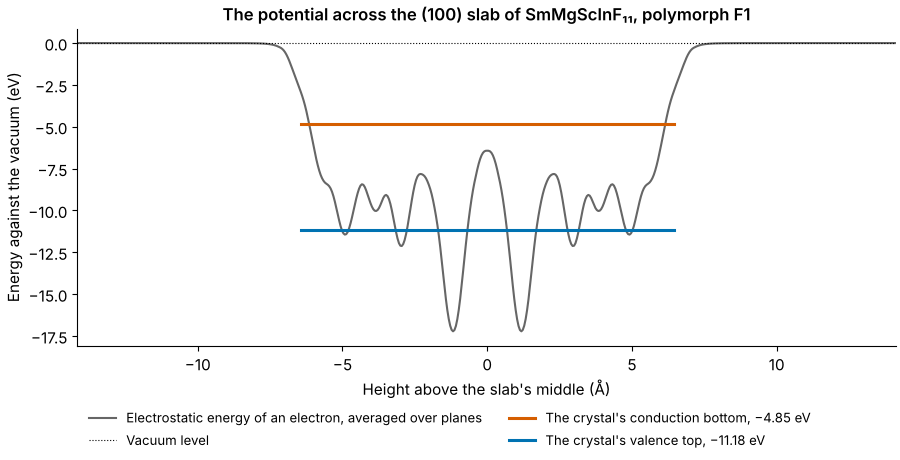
The potential across the (100) slab in r²SCAN+rVV10, with the crystal's band edges placed on it.

VASP printed the potential at each atom's core, and the levels at the k-points of the slab's highest filled one and its lowest empty one:

```
 average (electrostatic) potential at core
       1-124.5488       2-122.8689       3-124.5488       4-122.8689       5-124.4904
       6-124.4904       7-123.2936       8-123.2936       9-124.5062      10-124.5062
      11-125.1265      12-125.1265      13-125.0699      14-125.0840      15-125.0699
      16-125.0840      17-125.3514      18-125.3514      19-125.2138      20-125.2138
      21-125.1933      22-125.9393      23-125.1933      24-125.9393      25-125.6207
      26-125.9235      27-125.6207      28-125.9235      29-125.7411      30-126.0748
      31-125.7411      32-126.0748      33-125.7983      34-126.1612      35-125.7983
      36-126.1612      37-125.2188      38-125.2923      39-125.2188      40-125.2923
      41-125.6534      42-125.7684      43-125.6534      44-125.7684      45-125.6534
      46-125.6534      47-125.7684      48-125.7684      49-125.2188      50-125.2923
      51-125.2188      52-125.2923      53-126.1612      54-125.7983      55-126.1612
      56-125.7983      57-126.0748      58-125.7411      59-126.0748      60-125.7411
      61-125.9235      62-125.6207      63-125.9235      64-125.6207      65-125.1933
      66-125.9393      67-125.1933      68-125.9393      69-125.2138      70-125.3514
      71-125.2138      72-125.3514      73-125.0840      74-125.0699      75-125.0840
      76-125.0699      77-124.5062      78-124.5062      79-125.1265      80-125.1265
      81-124.4904      82-123.2936      83-124.4904      84-123.2936      85-122.8689
      86-124.5488      87-122.8689      88-124.5488      89 -46.3168      90 -46.3168
      91 -45.9538      92 -46.2206      93 -45.9538      94 -46.2206      95 -46.3167
      96 -46.3167      97-111.4166      98-111.4166      99-111.3318     100-111.3318
     101-111.3318     102-111.4166     103-111.3318     104-111.4166     105 -86.2960
     106 -86.2960     107 -85.9504     108 -85.9504     109 -85.9504     110 -86.2960
     111 -85.9504     112 -86.2960     113 -44.9334     114 -45.0223     115 -44.9334
     116 -45.0223     117 -44.9334     118 -45.0223     119 -44.9334     120 -45.0223

 k-point     2 :       0.5000    0.0000    0.0000
  band No.  band energies     occupation 
    454      -4.9791      2.00000
    455      -4.9730      2.00000
    456      -4.9728      2.00000
    457       0.3038      0.00000
    458       0.3085      0.00000
    459       0.3109      0.00000

 k-point     1 :       0.0000    0.0000    0.0000
  band No.  band energies     occupation 
    454      -4.9776      2.00000
    455      -4.9736      2.00000
    456      -4.9734      2.00000
    457       0.1893      0.00000
    458       0.2224      0.00000
    459       0.2813      0.00000
```

The potential at each atom's core, in eV, is compared with that at the same site of the crystal. The atoms marked as inner give the shift between the two zeros, and the others show how far the face's influence reaches.

| Atom | Height (Å) | In the slab | In the crystal | Shift | Inner |
| --- | --- | --- | --- | --- | --- |
| F 2 | −6.47 | −122.869 | −119.913 | −2.956 |  |
| F 4 | −6.47 | −122.869 | −119.913 | −2.956 |  |
| F 1 | −5.98 | −124.549 | −119.913 | −4.635 |  |
| F 3 | −5.98 | −124.549 | −119.913 | −4.635 |  |
| F 7 | −5.77 | −123.294 | −119.220 | −4.073 |  |
| F 8 | −5.77 | −123.294 | −119.220 | −4.073 |  |
| F 5 | −5.74 | −124.490 | −119.220 | −5.270 |  |
| F 6 | −5.74 | −124.490 | −119.220 | −5.270 |  |
| In 107 | −5.05 | −85.950 | −81.016 | −4.934 |  |
| In 108 | −5.05 | −85.950 | −81.016 | −4.934 |  |
| Mg 89 | −4.97 | −46.317 | −40.550 | −5.767 |  |
| Mg 90 | −4.97 | −46.317 | −40.550 | −5.767 |  |
| In 105 | −4.96 | −86.296 | −81.016 | −5.280 |  |
| In 106 | −4.96 | −86.296 | −81.016 | −5.280 |  |
| F 11 | −4.90 | −125.126 | −119.800 | −5.327 |  |
| F 12 | −4.90 | −125.126 | −119.800 | −5.327 |  |
| F 9 | −4.87 | −124.506 | −119.800 | −4.707 |  |
| F 10 | −4.87 | −124.506 | −119.800 | −4.707 |  |
| F 19 | −4.13 | −125.214 | −119.571 | −5.643 |  |
| F 20 | −4.13 | −125.214 | −119.571 | −5.643 |  |
| F 17 | −3.90 | −125.351 | −119.571 | −5.780 |  |
| F 18 | −3.90 | −125.351 | −119.571 | −5.780 |  |
| F 13 | −3.77 | −125.070 | −119.564 | −5.506 |  |
| F 15 | −3.77 | −125.070 | −119.564 | −5.506 |  |
| F 14 | −3.73 | −125.084 | −119.564 | −5.520 |  |
| F 16 | −3.73 | −125.084 | −119.564 | −5.520 |  |
| F 22 | −3.03 | −125.939 | −119.612 | −6.327 |  |
| F 24 | −3.03 | −125.939 | −119.612 | −6.327 |  |
| F 21 | −3.00 | −125.193 | −119.612 | −5.581 |  |
| F 23 | −3.00 | −125.193 | −119.612 | −5.581 |  |
| F 26 | −2.96 | −125.924 | −120.210 | −5.713 |  |
| F 28 | −2.96 | −125.924 | −120.210 | −5.713 |  |
| F 25 | −2.94 | −125.621 | −120.210 | −5.410 |  |
| F 27 | −2.94 | −125.621 | −120.210 | −5.410 |  |
| Sm 113 | −2.90 | −44.933 | −39.244 | −5.690 |  |
| Sm 115 | −2.90 | −44.933 | −39.244 | −5.690 |  |
| Sm 114 | −2.80 | −45.022 | −39.244 | −5.779 |  |
| Sm 116 | −2.80 | −45.022 | −39.244 | −5.779 |  |
| Sc 97 | −1.42 | −111.417 | −105.706 | −5.711 | yes |
| Sc 98 | −1.42 | −111.417 | −105.706 | −5.711 | yes |
| Sc 99 | −1.42 | −111.332 | −105.706 | −5.626 | yes |
| Sc 100 | −1.42 | −111.332 | −105.706 | −5.626 | yes |
| F 29 | −1.32 | −125.741 | −120.352 | −5.389 | yes |
| F 30 | −1.32 | −126.075 | −120.352 | −5.723 | yes |
| F 31 | −1.32 | −125.741 | −120.352 | −5.389 | yes |
| F 32 | −1.32 | −126.075 | −120.352 | −5.723 | yes |
| F 33 | −1.12 | −125.798 | −120.422 | −5.376 | yes |
| F 34 | −1.12 | −126.161 | −120.422 | −5.739 | yes |
| F 35 | −1.12 | −125.798 | −120.422 | −5.376 | yes |
| F 36 | −1.12 | −126.161 | −120.422 | −5.739 | yes |
| F 37 | −1.08 | −125.219 | −119.654 | −5.564 | yes |
| F 38 | −1.08 | −125.292 | −119.654 | −5.638 | yes |
| F 39 | −1.08 | −125.219 | −119.654 | −5.564 | yes |
| F 40 | −1.08 | −125.292 | −119.654 | −5.638 | yes |
| F 41 | −0.71 | −125.653 | −120.215 | −5.439 | yes |
| F 42 | −0.71 | −125.768 | −120.215 | −5.554 | yes |
| F 43 | −0.71 | −125.653 | −120.215 | −5.439 | yes |
| F 44 | −0.71 | −125.768 | −120.215 | −5.554 | yes |
| Mg 91 | 0.00 | −45.954 | −40.518 | −5.435 | yes |
| Mg 92 | 0.00 | −46.221 | −40.518 | −5.702 | yes |
| Mg 93 | 0.00 | −45.954 | −40.518 | −5.435 | yes |
| Mg 94 | 0.00 | −46.221 | −40.518 | −5.702 | yes |
| F 45 | 0.71 | −125.653 | −120.215 | −5.439 | yes |
| F 46 | 0.71 | −125.653 | −120.215 | −5.439 | yes |
| F 47 | 0.71 | −125.768 | −120.215 | −5.554 | yes |
| F 48 | 0.71 | −125.768 | −120.215 | −5.554 | yes |
| F 49 | 1.08 | −125.219 | −119.654 | −5.564 | yes |
| F 50 | 1.08 | −125.292 | −119.654 | −5.638 | yes |
| F 51 | 1.08 | −125.219 | −119.654 | −5.564 | yes |
| F 52 | 1.08 | −125.292 | −119.654 | −5.638 | yes |
| F 53 | 1.12 | −126.161 | −120.422 | −5.739 | yes |
| F 54 | 1.12 | −125.798 | −120.422 | −5.376 | yes |
| F 55 | 1.12 | −126.161 | −120.422 | −5.739 | yes |
| F 56 | 1.12 | −125.798 | −120.422 | −5.376 | yes |
| F 57 | 1.32 | −126.075 | −120.352 | −5.723 | yes |
| F 58 | 1.32 | −125.741 | −120.352 | −5.389 | yes |
| F 59 | 1.32 | −126.075 | −120.352 | −5.723 | yes |
| F 60 | 1.32 | −125.741 | −120.352 | −5.389 | yes |
| Sc 101 | 1.42 | −111.332 | −105.706 | −5.626 | yes |
| Sc 102 | 1.42 | −111.417 | −105.706 | −5.711 | yes |
| Sc 103 | 1.42 | −111.332 | −105.706 | −5.626 | yes |
| Sc 104 | 1.42 | −111.417 | −105.706 | −5.711 | yes |
| Sm 118 | 2.80 | −45.022 | −39.244 | −5.779 |  |
| Sm 120 | 2.80 | −45.022 | −39.244 | −5.779 |  |
| Sm 117 | 2.90 | −44.933 | −39.244 | −5.690 |  |
| Sm 119 | 2.90 | −44.933 | −39.244 | −5.690 |  |
| F 62 | 2.94 | −125.621 | −120.210 | −5.410 |  |
| F 64 | 2.94 | −125.621 | −120.210 | −5.410 |  |
| F 61 | 2.96 | −125.924 | −120.210 | −5.713 |  |
| F 63 | 2.96 | −125.924 | −120.210 | −5.713 |  |
| F 65 | 3.00 | −125.193 | −119.612 | −5.581 |  |
| F 67 | 3.00 | −125.193 | −119.612 | −5.581 |  |
| F 66 | 3.03 | −125.939 | −119.612 | −6.327 |  |
| F 68 | 3.03 | −125.939 | −119.612 | −6.327 |  |
| F 73 | 3.73 | −125.084 | −119.564 | −5.520 |  |
| F 75 | 3.73 | −125.084 | −119.564 | −5.520 |  |
| F 74 | 3.77 | −125.070 | −119.564 | −5.506 |  |
| F 76 | 3.77 | −125.070 | −119.564 | −5.506 |  |
| F 70 | 3.90 | −125.351 | −119.571 | −5.780 |  |
| F 72 | 3.90 | −125.351 | −119.571 | −5.780 |  |
| F 69 | 4.13 | −125.214 | −119.571 | −5.643 |  |
| F 71 | 4.13 | −125.214 | −119.571 | −5.643 |  |
| F 77 | 4.87 | −124.506 | −119.800 | −4.707 |  |
| F 78 | 4.87 | −124.506 | −119.800 | −4.707 |  |
| F 79 | 4.90 | −125.126 | −119.800 | −5.327 |  |
| F 80 | 4.90 | −125.126 | −119.800 | −5.327 |  |
| In 110 | 4.96 | −86.296 | −81.016 | −5.280 |  |
| In 112 | 4.96 | −86.296 | −81.016 | −5.280 |  |
| Mg 95 | 4.97 | −46.317 | −40.550 | −5.767 |  |
| Mg 96 | 4.97 | −46.317 | −40.550 | −5.767 |  |
| In 109 | 5.05 | −85.950 | −81.016 | −4.934 |  |
| In 111 | 5.05 | −85.950 | −81.016 | −4.934 |  |
| F 81 | 5.74 | −124.490 | −119.220 | −5.270 |  |
| F 83 | 5.74 | −124.490 | −119.220 | −5.270 |  |
| F 82 | 5.77 | −123.294 | −119.220 | −4.073 |  |
| F 84 | 5.77 | −123.294 | −119.220 | −4.073 |  |
| F 86 | 5.98 | −124.549 | −119.913 | −4.635 |  |
| F 88 | 5.98 | −124.549 | −119.913 | −4.635 |  |
| F 85 | 6.47 | −122.869 | −119.913 | −2.956 |  |
| F 87 | 6.47 | −122.869 | −119.913 | −2.956 |  |

The 44 inner atoms' mean shift is −5.575 eV, with a scatter of 0.130.

So the crystal's valence top lies at −1.073 + (−5.575) = −6.648 eV on the slab's zero. The ionisation energy is 4.535 − (−6.648) = 11.183 eV. The electron affinity is that less the gap, 11.183 − 6.336 = 4.847 eV.

To test the mesh, the slab's starting geometry is run on 2×1×1 and on 3×2×1. The cores' potentials and the planar averages, on each in turn:

```
 average (electrostatic) potential at core
       1-124.4390       2-122.8806       3-124.4390       4-122.8806       5-124.4468
       6-124.4468       7-123.3096       8-123.3096       9-124.4504      10-124.4504
      11-125.0149      12-125.0149      13-125.0041      14-125.1056      15-125.0041
      16-125.1056      17-125.2795      18-125.2795      19-125.1374      20-125.1374
      21-125.1195      22-125.8496      23-125.1195      24-125.8496      25-125.4343
      26-125.8443      27-125.4343      28-125.8443      29-125.5399      30-125.9552
      31-125.5399      32-125.9552      33-125.7817      34-126.0857      35-125.7817
      36-126.0857      37-125.1686      38-125.1970      39-125.1686      40-125.1970
      41-125.4242      42-125.6756      43-125.4242      44-125.6756      45-125.4242
      46-125.4242      47-125.6756      48-125.6756      49-125.1686      50-125.1970
      51-125.1686      52-125.1970      53-126.0857      54-125.7817      55-126.0857
      56-125.7817      57-125.9552      58-125.5399      59-125.9552      60-125.5399
      61-125.8443      62-125.4343      63-125.8443      64-125.4343      65-125.1195
      66-125.8496      67-125.1195      68-125.8496      69-125.1374      70-125.2795
      71-125.1374      72-125.2795      73-125.1056      74-125.0041      75-125.1056
      76-125.0041      77-124.4504      78-124.4504      79-125.0149      80-125.0149
      81-124.4468      82-123.3096      83-124.4468      84-123.3096      85-122.8806
      86-124.4390      87-122.8806      88-124.4390      89 -46.4784      90 -46.4784
      91 -45.8611      92 -46.1155      93 -45.8611      94 -46.1155      95 -46.4784
      96 -46.4784      97-111.3811      98-111.3811      99-111.3090     100-111.3090
     101-111.3090     102-111.3811     103-111.3090     104-111.3811     105 -86.3696
     106 -86.3696     107 -86.0747     108 -86.0747     109 -86.0747     110 -86.3696
     111 -86.0747     112 -86.3696     113 -45.0477     114 -45.1149     115 -45.0477
     116 -45.1149     117 -45.0477     118 -45.1149     119 -45.0477     120 -45.1149

−12.67 4.539; −11.17 4.538; −9.67 4.537; −8.17 4.530; −6.67 2.230; −5.17 −6.224; −3.67 −4.230; −2.17 −3.197; −0.67 −6.266; 0.83 −8.994; 2.33 −3.067; 3.83 −4.899; 5.33 −4.818; 6.83 3.225; 8.33 4.533; 9.83 4.537; 11.33 4.538; 12.83 4.540

 average (electrostatic) potential at core
       1-124.4381       2-122.8804       3-124.4381       4-122.8804       5-124.4460
       6-124.4460       7-123.3098       8-123.3098       9-124.4489      10-124.4489
      11-125.0147      12-125.0147      13-125.0044      14-125.1067      15-125.0044
      16-125.1067      17-125.2809      18-125.2809      19-125.1387      20-125.1387
      21-125.1184      22-125.8500      23-125.1184      24-125.8500      25-125.4345
      26-125.8452      27-125.4345      28-125.8452      29-125.5409      30-125.9566
      31-125.5409      32-125.9566      33-125.7828      34-126.0872      35-125.7828
      36-126.0872      37-125.1675      38-125.1952      39-125.1675      40-125.1952
      41-125.4243      42-125.6761      43-125.4243      44-125.6761      45-125.4243
      46-125.4243      47-125.6761      48-125.6761      49-125.1675      50-125.1952
      51-125.1675      52-125.1952      53-126.0872      54-125.7828      55-126.0872
      56-125.7828      57-125.9566      58-125.5409      59-125.9566      60-125.5409
      61-125.8452      62-125.4345      63-125.8452      64-125.4345      65-125.1184
      66-125.8500      67-125.1184      68-125.8500      69-125.1387      70-125.2809
      71-125.1387      72-125.2809      73-125.1067      74-125.0044      75-125.1067
      76-125.0044      77-124.4489      78-124.4489      79-125.0147      80-125.0147
      81-124.4460      82-123.3098      83-124.4460      84-123.3098      85-122.8804
      86-124.4381      87-122.8804      88-124.4381      89 -46.4794      90 -46.4794
      91 -45.8606      92 -46.1154      93 -45.8606      94 -46.1154      95 -46.4793
      96 -46.4793      97-111.3831      98-111.3831      99-111.3112     100-111.3112
     101-111.3112     102-111.3831     103-111.3112     104-111.3831     105 -86.3714
     106 -86.3714     107 -86.0764     108 -86.0764     109 -86.0764     110 -86.3715
     111 -86.0764     112 -86.3715     113 -45.0479     114 -45.1153     115 -45.0479
     116 -45.1153     117 -45.0479     118 -45.1153     119 -45.0479     120 -45.1153

−12.67 4.539; −11.17 4.538; −9.67 4.538; −8.17 4.531; −6.67 2.229; −5.17 −6.224; −3.67 −4.231; −2.17 −3.197; −0.67 −6.266; 0.83 −8.994; 2.33 −3.067; 3.83 −4.899; 5.33 −4.819; 6.83 3.225; 8.33 4.534; 9.83 4.538; 11.33 4.538; 12.83 4.539
```

The vacuum level less the inner cores' mean is 4.539 − (−115.773) = 120.312 eV on the first, and 4.539 − (−115.774) = 120.313 on the second.

At each point of the relaxation the driver returned the mean vacuum level and the held cores' mean potential, in eV.

| Point | Vacuum | Cores | Difference |
| --- | --- | --- | --- |
| 1 | 4.539 | −115.773 | 120.312 |
| 2 | 4.535 | −115.868 | 120.403 |

For both energies the error in eV is 0.130 for the inner cores' scatter, 0.091 for the last step of the relaxation and 0.001 for the mesh, which combine as √(0.130² + 0.091² + 0.001²) = 0.159. The slab's highest filled level lies 1.68 eV above the crystal's valence top. Within the atoms' spheres it is 97% F p, with 99% on the 33% of the atoms that lie within 2.5 Å of the outermost. The slab's lowest empty level lies 0.50 eV above the crystal's conduction bottom. Within the atoms' spheres it is 55% In s, 22% F p and 9% F s, with 81% on the 33% of the atoms that lie within 2.5 Å of the outermost.

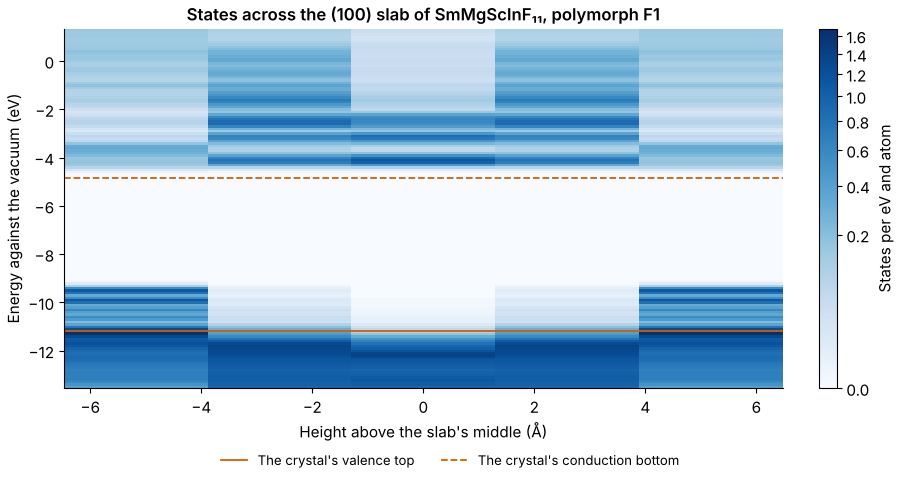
The density of states in slices across the (100) slab in r²SCAN+rVV10, counting only what lies within the atoms' spheres, with each atom shared between its two nearest slices. It comes from a 2×1×1 mesh with each level broadened by a Gaussian of 0.1 eV, so edges are blurred and a wide band can show false dips. The colour scale is stretched at its low end, so that faint states show.

These are the states per eV and atom near the edges, by slices of height in Å, for the upper half of the slab. Energies are in eV from the crystal's valence top.

| Energy | −1.3 to 1.3 | 1.3 to 3.9 | 3.9 to 6.5 |
| --- | --- | --- | --- |
| −2.32 | 0.943 | 0.931 | 0.398 |
| −2.12 | 1.082 | 1.009 | 0.592 |
| −1.92 | 1.087 | 1.032 | 0.687 |
| −1.72 | 0.973 | 1.005 | 0.684 |
| −1.52 | 0.999 | 1.020 | 0.698 |
| −1.32 | 1.080 | 1.112 | 0.774 |
| −1.12 | 1.247 | 1.146 | 0.885 |
| −0.92 | 1.375 | 1.287 | 0.837 |
| −0.72 | 1.032 | 1.370 | 0.989 |
| −0.52 | 0.802 | 1.289 | 1.182 |
| −0.32 | 0.502 | 0.808 | 1.086 |
| −0.12 | 0.165 | 0.442 | 1.683 |
| 0.08 | 0.067 | 0.303 | 1.269 |
| 0.28 | 0.012 | 0.092 | 0.369 |
| 0.48 | 0.003 | 0.038 | 0.449 |
| 0.68 | 0.001 | 0.027 | 0.351 |
| 0.88 | 0.001 | 0.036 | 0.609 |
| 1.08 | 0.000 | 0.008 | 0.321 |
| 1.28 | 0.000 | 0.015 | 1.092 |
| 1.48 | 0.000 | 0.003 | 0.323 |
| 1.68 | 0.000 | 0.008 | 1.101 |
| 1.88 | 0.000 | 0.001 | 0.110 |
| 4.88 | 0.000 | 0.000 | 0.000 |
| 5.08 | 0.000 | 0.000 | 0.000 |
| 5.28 | 0.000 | 0.000 | 0.000 |
| 5.48 | 0.000 | 0.000 | 0.000 |
| 5.68 | 0.000 | 0.000 | 0.000 |
| 5.88 | 0.000 | 0.000 | 0.000 |
| 6.08 | 0.000 | 0.000 | 0.000 |
| 6.28 | 0.000 | 0.000 | 0.000 |
| 6.48 | 0.000 | 0.000 | 0.000 |
| 6.68 | 0.011 | 0.011 | 0.021 |
| 6.88 | 0.459 | 0.340 | 0.152 |
| 7.08 | 1.138 | 0.809 | 0.165 |
| 7.28 | 0.499 | 0.381 | 0.226 |
| 7.48 | 0.067 | 0.101 | 0.308 |
| 7.68 | 0.116 | 0.137 | 0.311 |
| 7.88 | 0.477 | 0.371 | 0.064 |
| 8.08 | 0.835 | 0.664 | 0.068 |
| 8.28 | 0.169 | 0.146 | 0.015 |
| 8.48 | 0.436 | 0.644 | 0.056 |
| 8.68 | 0.606 | 0.875 | 0.086 |

## The hybrid's correction

A semilocal functional usually puts a crystal's filled levels too high and its gap too narrow. The effect of the hybrid HSE06 is found on a thin slab of 60 atoms cut on (100) and relaxed in PET-OMat, and on the crystal. Each is run in both functionals at one geometry, cutoff (500 eV) and mesh, so that those errors cancel. The slab gives the move of the valence top against the vacuum, and the crystal the change of the gap.

The thin slab in r²SCAN+rVV10, with its cycles, its levels at the two edges and its planar average:

```
       N       E                     dE             d eps       ncg     rms          rms(c)
DAV:   1    -0.625185469929E+03   -0.62519E+03   -0.93283E+00  2040   0.207E+01    0.275E+00
DAV:   2    -0.625239950424E+03   -0.54480E-01   -0.16395E+00  1995   0.703E+00    0.252E+00
DAV:   3    -0.625191879428E+03    0.48071E-01   -0.21402E-01  2280   0.310E+00    0.213E+00
DAV:   4    -0.625151879427E+03    0.40000E-01   -0.58722E-02  2250   0.221E+00    0.137E+00
DAV:   5    -0.625139129588E+03    0.12750E-01   -0.49424E-02  2235   0.193E+00    0.739E-01
DAV:   6    -0.625130893876E+03    0.82357E-02   -0.30379E-02  2235   0.139E+00    0.265E-01
DAV:   7    -0.625129645886E+03    0.12480E-02   -0.69187E-03  2145   0.604E-01    0.148E-01
DAV:   8    -0.625127171060E+03    0.24748E-02   -0.56597E-03  2160   0.527E-01    0.144E-01
DAV:   9    -0.625126455685E+03    0.71538E-03   -0.13643E-03  2160   0.267E-01    0.124E-01
DAV:  10    -0.625126454723E+03    0.96226E-06   -0.66543E-04  2070   0.142E-01    0.877E-02
DAV:  11    -0.625125693475E+03    0.76125E-03   -0.31960E-04  1440   0.453E-01    0.324E-02
DAV:  12    -0.625125013804E+03    0.67967E-03   -0.19579E-03  2160   0.584E-01    0.744E-02
DAV:  13    -0.625125207576E+03   -0.19377E-03   -0.20971E-03  2175   0.233E-01    0.476E-02
DAV:  14    -0.625125406681E+03   -0.19910E-03   -0.44015E-04  1980   0.153E-01    0.327E-02
DAV:  15    -0.625125600672E+03   -0.19399E-03   -0.12916E-04  1305   0.209E-01    0.388E-02
DAV:  16    -0.625125778517E+03   -0.17785E-03   -0.26575E-04  1725   0.886E-02    0.277E-02
DAV:  17    -0.625125801166E+03   -0.22649E-04   -0.44268E-05  1200   0.699E-02    0.170E-02
DAV:  18    -0.625125900047E+03   -0.98881E-04   -0.72065E-05  1425   0.588E-02    0.131E-02
DAV:  19    -0.625125983758E+03   -0.83711E-04   -0.20629E-05   975   0.464E-02    0.159E-02
DAV:  20    -0.625126075302E+03   -0.91544E-04   -0.53334E-05  1080   0.528E-02    0.204E-02
DAV:  21    -0.625126090126E+03   -0.14824E-04   -0.12637E-05   930   0.455E-02
   1 F= -.62512609E+03 E0= -.62512609E+03  d E =-.187894E-21

 k-point     1 :       0.0000    0.0000    0.0000
  band No.  band energies     occupation 
    226      -5.0196      2.00000
    227      -4.9593      2.00000
    228      -4.9540      2.00000
    229       0.2735      0.00000
    230       0.3256      0.00000
    231       0.7960      0.00000

−13.48 3.273; −12.98 3.273; −12.48 3.273; −11.98 3.274; −11.48 3.274; −10.98 3.275; −10.48 3.277; −9.98 3.278; −9.48 3.279; −8.98 3.281; −8.48 3.281; −7.98 3.272; −7.48 3.210; −6.98 2.770; −6.48 −0.475; −5.98 −6.393; −5.48 −5.058; −4.98 −4.223; −4.48 −5.504; −3.98 −1.483; −3.48 −4.130; −2.98 −2.234; −2.48 −6.384; −1.98 −3.061; −1.48 −3.453; −0.98 −9.226; −0.48 −10.758; 0.02 −3.518; 0.52 −1.209; 1.02 −3.791; 1.52 −11.046; 2.02 −8.641; 2.52 −3.215; 3.02 −3.345; 3.52 −6.967; 4.02 −2.780; 4.52 −5.361; 5.02 −3.386; 5.52 −5.235; 6.02 −0.523; 6.52 2.680; 7.02 2.290; 7.52 3.026; 8.02 5.126; 8.52 5.368; 9.02 5.399; 9.52 5.403; 10.02 5.405; 10.52 5.405; 11.02 5.406; 11.52 5.406; 12.02 5.406; 12.52 5.406; 13.02 5.406; 13.52 5.406
```

The crystal in r²SCAN+rVV10:

```
       N       E                     dE             d eps       ncg     rms          rms(c)
DAV:   1    -0.631985736484E+03   -0.63199E+03   -0.92712E+00  3990   0.188E+01    0.295E+00
DAV:   2    -0.631874294040E+03    0.11144E+00   -0.10997E+00  4335   0.679E+00    0.189E+00
DAV:   3    -0.631852635180E+03    0.21659E-01   -0.16209E-01  4530   0.298E+00    0.129E+00
DAV:   4    -0.631852220506E+03    0.41467E-03   -0.42755E-02  4365   0.178E+00    0.751E-01
DAV:   5    -0.631851198169E+03    0.10223E-02   -0.12410E-02  4515   0.854E-01    0.159E-01
DAV:   6    -0.631851222570E+03   -0.24401E-04   -0.35749E-03  3870   0.537E-01    0.145E-01
DAV:   7    -0.631851143008E+03    0.79562E-04   -0.75910E-04  4350   0.232E-01    0.366E-02
DAV:   8    -0.631851102957E+03    0.40050E-04   -0.20740E-04  3360   0.139E-01    0.224E-02
DAV:   9    -0.631851085758E+03    0.17199E-04   -0.92815E-05  2730   0.119E-01
   1 F= -.63185109E+03 E0= -.63185109E+03  d E =-.362831E-23

 k-point     4 :       0.5000    0.5000    0.0000
  band No.  band energies     occupation 
    226      -1.1699      2.00000
    227      -1.0747      2.00000
    228      -1.0694      2.00000
    229       5.9704      0.00000
    230       5.9860      0.00000
    231       5.9929      0.00000

 k-point     1 :       0.0000    0.0000    0.0000
  band No.  band energies     occupation 
    226      -1.1324      2.00000
    227      -1.1122      2.00000
    228      -1.0730      2.00000
    229       5.2612      0.00000
    230       6.0152      0.00000
    231       6.0372      0.00000
```

The thin slab in HSE06, with its cycles, its levels at the two edges and its planar average:

```
       N       E                     dE             d eps       ncg     rms          rms(c)
DAV:   1    -0.438461470375E+03   -0.43846E+03   -0.10164E+01  2130   0.232E+01    0.345E+00
DAV:   2    -0.438495923376E+03   -0.34453E-01   -0.12847E+00  2085   0.661E+00    0.277E+00
DAV:   3    -0.438284387053E+03    0.21154E+00   -0.12104E+00  2175   0.765E+00    0.209E+00
DAV:   4    -0.438287165556E+03   -0.27785E-02   -0.21303E-01  2130   0.325E+00    0.206E+00
DAV:   5    -0.438306695189E+03   -0.19530E-01   -0.38816E-02  2280   0.138E+00    0.252E+00
DAV:   6    -0.438248855992E+03    0.57839E-01   -0.13234E-01  2190   0.275E+00    0.100E+00
DAV:   7    -0.438254878450E+03   -0.60225E-02   -0.28649E-02  2205   0.942E-01    0.610E-01
DAV:   8    -0.438255661427E+03   -0.78298E-03   -0.27184E-03  2280   0.392E-01    0.609E-01
DAV:   9    -0.438255738614E+03   -0.77187E-04   -0.20864E-03  2235   0.268E-01    0.628E-01
DAV:  10    -0.438254463424E+03    0.12752E-02   -0.38107E-03  2115   0.545E-01    0.280E-01
DAV:  11    -0.438255633447E+03   -0.11700E-02   -0.53128E-03  2220   0.363E-01    0.288E-01
DAV:  12    -0.438255855308E+03   -0.22186E-03   -0.10336E-03  2220   0.207E-01    0.322E-01
DAV:  13    -0.438255714392E+03    0.14092E-03   -0.10840E-04  2145   0.908E-02    0.309E-01
DAV:  14    -0.438255442778E+03    0.27161E-03   -0.21773E-04  2130   0.192E-01    0.271E-01
DAV:  15    -0.438255254170E+03    0.18861E-03   -0.19988E-04  2190   0.682E-02    0.241E-01
DAV:  16    -0.438255663648E+03   -0.40948E-03   -0.11629E-04  2025   0.798E-02    0.271E-01
DAV:  17    -0.438254702208E+03    0.96144E-03   -0.77011E-04  1950   0.223E-01    0.177E-01
DAV:  18    -0.438254517440E+03    0.18477E-03   -0.10074E-03  2190   0.159E-01    0.918E-02
DAV:  19    -0.438254561346E+03   -0.43907E-04   -0.25136E-04  2250   0.951E-02    0.628E-02
DAV:  20    -0.438254559851E+03    0.14950E-05   -0.30570E-05  1350   0.415E-02
   1 F= -.43825456E+03 E0= -.43825456E+03  d E =-.228825E-15

 k-point     1 :       0.0000    0.0000    0.0000
  band No.  band energies     occupation 
    226      -6.1553      2.00000
    227      -6.1093      2.00000
    228      -6.1043      2.00000
    229       0.5834      0.00000
    230       0.6857      0.00000
    231       1.1992      0.00000

−13.48 3.317; −12.98 3.317; −12.48 3.316; −11.98 3.316; −11.48 3.315; −10.98 3.314; −10.48 3.313; −9.98 3.312; −9.48 3.310; −8.98 3.309; −8.48 3.306; −7.98 3.295; −7.48 3.232; −6.98 2.791; −6.48 −0.455; −5.98 −6.359; −5.48 −5.069; −4.98 −4.266; −4.48 −5.567; −3.98 −1.542; −3.48 −4.148; −2.98 −2.259; −2.48 −6.364; −1.98 −3.113; −1.48 −3.530; −0.98 −9.304; −0.48 −10.820; 0.02 −3.591; 0.52 −1.281; 1.02 −3.871; 1.52 −11.112; 2.02 −8.726; 2.52 −3.310; 3.02 −3.410; 3.52 −6.972; 4.02 −2.822; 4.52 −5.361; 5.02 −3.405; 5.52 −5.271; 6.02 −0.559; 6.52 2.666; 7.02 2.304; 7.52 3.065; 8.02 5.170; 8.52 5.415; 9.02 5.445; 9.52 5.448; 10.02 5.448; 10.52 5.448; 11.02 5.447; 11.52 5.447; 12.02 5.447; 12.52 5.447; 13.02 5.448; 13.52 5.448
```

The crystal in HSE06:

```
       N       E                     dE             d eps       ncg     rms          rms(c)
DAV:   1    -0.442943211087E+03   -0.44294E+03   -0.95658E+00  4305   0.233E+01    0.349E+00
DAV:   2    -0.442954156608E+03   -0.10946E-01   -0.11184E+00  4140   0.623E+00    0.274E+00
DAV:   3    -0.442796674690E+03    0.15748E+00   -0.14566E+00  4335   0.852E+00    0.238E+00
DAV:   4    -0.442765636096E+03    0.31039E-01   -0.26474E-01  4365   0.361E+00    0.220E+00
DAV:   5    -0.442785113071E+03   -0.19477E-01   -0.29488E-02  4515   0.125E+00    0.265E+00
DAV:   6    -0.442708341778E+03    0.76771E-01   -0.26110E-01  4365   0.379E+00    0.751E-01
DAV:   7    -0.442720413999E+03   -0.12072E-01   -0.47173E-02  4500   0.121E+00    0.462E-01
DAV:   8    -0.442721403885E+03   -0.98989E-03   -0.46997E-03  4560   0.481E-01    0.486E-01
DAV:   9    -0.442726173989E+03   -0.47701E-02   -0.91316E-03  4350   0.594E-01    0.624E-01
DAV:  10    -0.442724249197E+03    0.19248E-02   -0.34822E-03  4380   0.455E-01    0.566E-01
DAV:  11    -0.442722565050E+03    0.16841E-02   -0.20638E-03  4530   0.274E-01    0.494E-01
DAV:  12    -0.442720632514E+03    0.19325E-02   -0.16213E-03  4440   0.294E-01    0.370E-01
DAV:  13    -0.442719611231E+03    0.10213E-02   -0.19252E-03  4305   0.224E-01    0.263E-01
DAV:  14    -0.442719152128E+03    0.45910E-03   -0.14280E-03  4500   0.236E-01    0.181E-01
DAV:  15    -0.442718765837E+03    0.38629E-03   -0.24688E-03  4335   0.338E-01    0.521E-02
DAV:  16    -0.442718899165E+03   -0.13333E-03   -0.13221E-03  4335   0.198E-01    0.680E-02
DAV:  17    -0.442719050501E+03   -0.15134E-03   -0.50487E-04  4485   0.112E-01    0.107E-01
DAV:  18    -0.442719134666E+03   -0.84165E-04   -0.17368E-04  4395   0.749E-02    0.128E-01
DAV:  19    -0.442719131487E+03    0.31787E-05   -0.10323E-05  1965   0.404E-02
   1 F= -.44271913E+03 E0= -.44271913E+03  d E =-.197883E-31

 k-point     4 :       0.5000    0.5000    0.0000
  band No.  band energies     occupation 
    226      -2.2537      2.00000
    227      -2.1687      2.00000
    228      -2.1632      2.00000
    229       6.5417      0.00000
    230       6.5533      0.00000
    231       6.7536      0.00000

 k-point     1 :       0.0000    0.0000    0.0000
  band No.  band energies     occupation 
    226      -2.2111      2.00000
    227      -2.1890      2.00000
    228      -2.1640      2.00000
    229       5.6922      0.00000
    230       6.5805      0.00000
    231       6.7992      0.00000
```

| eV | r²SCAN+rVV10 | HSE06 |
| --- | --- | --- |
| Slab (2×1×1): vacuum level | 4.340 | 4.381 |
| Slab: highest filled level | −4.954 | −6.104 |
| Slab: their difference | 9.294 | 10.485 |
| Crystal (2×2×1): highest filled level | −1.069 | −2.163 |
| Crystal: lowest empty level | 5.261 | 5.692 |
| Crystal: gap on that mesh | 6.330 | 7.855 |

HSE06 changes the ionisation energy by 10.485 − 9.294 = +1.191 eV, and the gap by +1.525 eV, to 7.86. The electron affinity therefore changes by −0.334 eV. These changes are applied to every face, which assumes that the thin slab's levels respond as the crystal's do. As a test, the thin slab's own gap goes from 5.228 to 6.687 eV, a change that differs from the crystal's by 0.066 eV. That is taken as the error of the shift, though it tests the gap and not the valence top alone.

## The alignment

| Face | Ionisation energy, r²SCAN+rVV10 (eV) | Electron affinity (eV) | Ionisation energy, shifted by HSE06 (eV) | Electron affinity (eV) |
| --- | --- | --- | --- | --- |
| (100) | 11.18 | 4.85 | 12.37 | 4.51 |

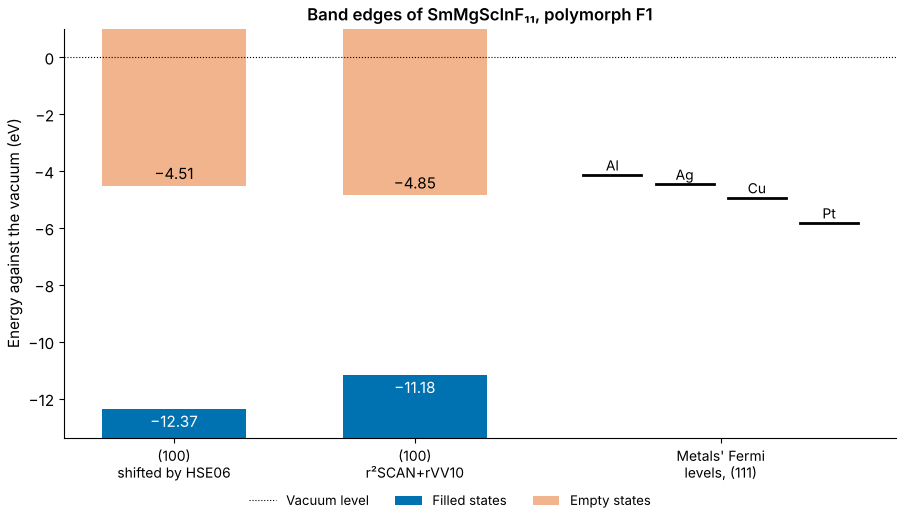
The band edges against the vacuum, face by face, beside the Fermi levels of metals as calculated in r²SCAN+rVV10.

In r²SCAN+rVV10 the (100) slab has a filled level 1.68 eV above the valence top, with 99% of it on the outer 33% of the atoms.

By the Schottky–Mott rule a metal of work function Φ has a barrier of Φ less the affinity for electrons, and of the ionisation energy less Φ for holes. A negative barrier means that carriers spill in. Real interfaces have states of their own, which draw the barriers toward a common value. The metals' work functions come from (111) slabs, calculated in r²SCAN+rVV10 by the same method. For each, the Fermi level and the planar average were:

```
Al, 9 layers, 20×20×1 mesh

 E-fermi :   4.0038     XC(G=0):  -7.6679     alpha+bet : -9.9940

−14.64 8.146; −13.14 8.146; −11.64 8.032; −10.14 3.371; −8.64 −3.695; −7.14 −11.490; −5.64 3.044; −4.14 −6.661; −2.64 −9.401; −1.14 3.188; 0.36 −9.142; 1.86 −6.858; 3.36 3.047; 4.86 −11.383; 6.36 −4.547; 7.86 2.814; 9.36 −13.411; 10.86 7.278; 12.36 8.130; 13.86 8.147; 15.36 8.145
```

So Al has 8.146 − (4.004) = 4.14 eV.

```
Ag, 9 layers, 20×20×1 mesh

 E-fermi :   3.0705     XC(G=0):  -8.9833     alpha+bet : -6.3007

−15.12 7.538; −13.62 7.537; −12.12 7.489; −10.62 5.384; −9.12 −10.134; −7.62 −4.396; −6.12 2.654; −4.62 −13.264; −3.12 0.235; −1.62 −0.237; −0.12 −13.071; 1.38 2.918; 2.88 −5.026; 4.38 −9.917; 5.88 3.656; 7.38 −9.875; 8.88 −4.741; 10.38 3.585; 11.88 7.450; 13.38 7.536; 14.88 7.538
```

So Ag has 7.538 − (3.070) = 4.47 eV.

```
Cu, 10 layers, 22×22×1 mesh

 E-fermi :   1.7365     XC(G=0):  -9.4817     alpha+bet : -7.3724

−14.81 6.679; −13.31 6.674; −11.81 6.627; −10.31 4.255; −8.81 −5.879; −7.31 −8.695; −5.81 −1.137; −4.31 0.255; −2.81 −7.567; −1.31 −7.301; 0.19 0.661; 1.69 −1.623; 3.19 −9.003; 4.69 −5.147; 6.19 1.355; 7.69 −3.765; 9.19 −9.046; 10.69 5.743; 12.19 6.656; 13.69 6.675; 15.19 6.680
```

So Cu has 6.679 − (1.736) = 4.94 eV.

```
Pt, 9 layers, 20×20×1 mesh

 E-fermi :   4.3449     XC(G=0): -10.1580     alpha+bet : -9.2344

−14.69 10.172; −13.19 10.170; −11.69 10.127; −10.19 6.765; −8.69 −10.223; −7.19 −10.721; −5.69 3.965; −4.19 −12.144; −2.69 −10.215; −1.19 3.995; 0.31 −12.902; 1.81 −9.117; 3.31 3.831; 4.81 −13.684; 6.31 −8.427; 7.81 4.113; 9.31 −14.334; 10.81 9.616; 12.31 10.164; 13.81 10.171; 15.31 10.172
```

So Pt has 10.172 − (4.345) = 5.83 eV.

The barriers are those on (100) in the HSE06-shifted levels, whose ionisation energy is 12.37 eV and affinity 4.51 eV.

| Metal | Φ on (111) (eV) | Barrier for electrons (eV) | Barrier for holes (eV) |
| --- | --- | --- | --- |
| Al | 4.14 | −0.37 | 8.23 |
| Ag | 4.47 | −0.04 | 7.91 |
| Cu | 4.94 | 0.43 | 7.43 |
| Pt | 5.83 | 1.31 | 6.55 |

## Wall times

VASP, r²SCAN+rVV10: the crystal of 60 atoms on a 4×3×2 mesh took 22 minutes on a machine with 16 CPU cores. VASP, HSE06 and r²SCAN+rVV10 together: the crystal of 60 atoms on a 2×2×1 mesh took 35 minutes on a machine with 60 CPU cores. VASP, HSE06 and r²SCAN+rVV10 together: the thin slab of 60 atoms on a 2×1×1 mesh took 41 minutes on half of a machine with 60 CPU cores.

## Result

On (100), the lowest of the faces that give band edges in DFT, the ionisation energy is 12.37 ± 0.17 eV and the electron affinity 4.51 ± 0.17 eV in the HSE06-shifted levels, with a gap of 7.86 eV. The error in eV is 0.130 for the inner cores' scatter, 0.091 for the last step of the relaxation, 0.001 for the mesh and 0.066 for the hybrid's shift, which combine as √(0.130² + 0.091² + 0.001² + 0.066²) = 0.172, and leaves out the functional's own. In r²SCAN+rVV10 they are 11.18 and 4.85 eV, which shows how much the functional matters.

By the Schottky–Mott rule, which ignores the interface's own states, the barrier for electrons from Al is none, and that for holes from Pt is 6.55 eV. Water's redox levels weren't simulated, so nothing is claimed about splitting it.

## Limits

The faces are clean and in vacuum. Water, adsorbates or another termination add dipoles, which would move these levels. Spin–orbit coupling is left out, and would move an edge that lies on a heavy element. The 4f shell of Sm is frozen in the core, so its levels are missing, though they could lie in the gap and set an edge.
